# Inelastic neutron scattering: Fe5Ni4O2F14, polymorph F1

The nominal charges in Fe5Ni4O2F14 are Fe +2, Ni +2, O -2 and F -1.

The phonons here are calculated in the learned interatomic potential that was used for the structure search.

A neutron that creates a phonon loses that phonon's energy, so the scattering at each momentum transfer Q maps the spectrum. For one mode of angular frequency ω and eigenvector e, the strength is |Σ b·exp(−Q·U·Q/2)·(Q·e)/√m|²·(n + 1)·ħ/(2ω). Σ runs over the primitive cell's N atoms, b is the natural element's coherent scattering length in pymatgen's table, U the atom's mean square displacement, m its mass and n the mode's occupation. The dynamical matrix is taken at Q with the atoms' positions in its phases, so e already holds the phase factor through which the atoms interfere. S(Q, E) is the sum of the strengths in an energy bin, averaged over the directions of Q, and divided by N and by the bin's width. Modes under 0.1 THz are left out.

Polymorph F1 is an ensemble of orderings. This covers ordering F1-420 (P1, 50 atoms) and ordering F1-718 (P1, 50 atoms), which stand for 56% and 44% of its weight at 300 K, each for itself and for any uncalculated orderings that are assigned to it.

## Ordering F1-420

The phonons are the learned potential's, from a supercell of 3550 atoms. In each of 40 shells of Q, 0.25 1/Å thick, 100 vectors were drawn at random. The table gives S(Q, E) in thousandths of fm² per meV and atom, averaged over ranges of Q in 1/Å. Empty rows are skipped. Below the optical modes the scattering comes from few of the vectors, and is the least sure. Warming fills the low modes, but its thermal factor also weakens every one-phonon line, so the warm spectrum can lie under the cold one at high energies.

| Energy (meV) | 20 K, Q 0 to 2 | 20 K, Q 2 to 4 | 20 K, Q 4 to 6 | 20 K, Q 6 to 8 | 20 K, Q 8 to 10 | 300 K, Q 2 to 10 |
| --- | --- | --- | --- | --- | --- | --- |
| 0.0 to 1.9 | 0.1 | 1.6 | 13.3 | 19.6 | 214.3 | 480.4 |
| 1.9 to 3.8 | 0.2 | 4.6 | 14.8 | 18.1 | 81.9 | 169.9 |
| 3.8 to 5.7 | 0.8 | 9.3 | 25.8 | 71.2 | 98.9 | 210.3 |
| 5.7 to 7.6 | 0.7 | 12.4 | 31.4 | 63.5 | 94.7 | 164.1 |
| 7.6 to 9.5 | 1.3 | 20.0 | 46.4 | 90.7 | 147.5 | 201.7 |
| 9.5 to 11.4 | 1.6 | 30.9 | 54.5 | 124.9 | 176.7 | 219.2 |
| 11.4 to 13.3 | 1.8 | 35.0 | 87.5 | 176.2 | 233.9 | 261.3 |
| 13.3 to 15.2 | 3.0 | 46.4 | 118.2 | 223.5 | 304.4 | 298.7 |
| 15.2 to 17.0 | 3.3 | 45.2 | 107.7 | 215.8 | 300.0 | 262.0 |
| 17.0 to 18.9 | 3.3 | 43.3 | 98.9 | 199.9 | 267.6 | 220.7 |
| 18.9 to 20.8 | 3.3 | 43.1 | 98.0 | 188.3 | 272.4 | 202.9 |
| 20.8 to 22.7 | 3.5 | 43.3 | 100.2 | 195.3 | 281.3 | 193.8 |
| 22.7 to 24.6 | 3.6 | 36.3 | 83.9 | 163.2 | 250.1 | 159.0 |
| 24.6 to 26.5 | 3.4 | 27.4 | 62.1 | 131.5 | 187.0 | 116.9 |
| 26.5 to 28.4 | 2.7 | 20.1 | 47.5 | 94.6 | 140.6 | 84.1 |
| 28.4 to 30.3 | 2.3 | 17.7 | 42.2 | 82.7 | 128.2 | 74.1 |
| 30.3 to 32.2 | 2.2 | 18.5 | 42.6 | 91.6 | 132.6 | 77.0 |
| 32.2 to 34.1 | 2.1 | 18.3 | 43.4 | 85.8 | 124.0 | 71.1 |
| 34.1 to 36.0 | 2.1 | 18.6 | 45.5 | 89.8 | 117.6 | 69.2 |
| 36.0 to 37.9 | 1.9 | 17.3 | 43.0 | 88.3 | 113.8 | 65.0 |
| 37.9 to 39.8 | 2.2 | 15.3 | 38.5 | 73.2 | 112.5 | 57.4 |
| 39.8 to 41.7 | 2.3 | 13.3 | 39.6 | 68.8 | 103.1 | 52.6 |
| 41.7 to 43.6 | 2.1 | 11.1 | 36.7 | 53.5 | 84.9 | 42.6 |
| 43.6 to 45.5 | 2.6 | 11.8 | 39.8 | 59.7 | 96.0 | 47.1 |
| 45.5 to 47.4 | 1.8 | 12.4 | 34.5 | 59.1 | 85.6 | 43.7 |
| 47.4 to 49.2 | 1.5 | 8.9 | 28.8 | 42.9 | 70.2 | 34.1 |
| 49.2 to 51.1 | 2.0 | 11.4 | 35.3 | 52.8 | 84.7 | 41.2 |
| 51.1 to 53.0 | 2.4 | 11.5 | 34.5 | 52.2 | 89.2 | 41.0 |
| 53.0 to 54.9 | 1.7 | 6.1 | 18.4 | 28.3 | 48.2 | 22.2 |
| 54.9 to 56.8 | 1.4 | 5.0 | 12.6 | 21.3 | 37.5 | 16.7 |
| 56.8 to 58.7 | 2.3 | 7.2 | 21.0 | 33.0 | 54.9 | 25.0 |
| 58.7 to 60.6 | 2.1 | 7.5 | 21.0 | 34.3 | 52.3 | 24.4 |
| 60.6 to 62.5 | 1.5 | 5.8 | 15.3 | 24.7 | 41.0 | 18.4 |
| 62.5 to 64.4 | 1.9 | 6.0 | 17.4 | 26.6 | 49.9 | 20.7 |
| 64.4 to 66.3 | 0.4 | 1.3 | 3.9 | 5.5 | 11.1 | 4.7 |
| 66.3 to 68.2 | 1.0 | 3.4 | 9.7 | 17.3 | 26.0 | 12.3 |
| 68.2 to 70.1 | 0.3 | 1.2 | 3.0 | 4.4 | 10.2 | 4.0 |
| 70.1 to 72.0 | 0.0 | 0.1 | 0.4 | 0.6 | 1.0 | 0.5 |
| 72.0 to 73.9 | 0.5 | 1.6 | 4.9 | 8.3 | 12.9 | 6.0 |

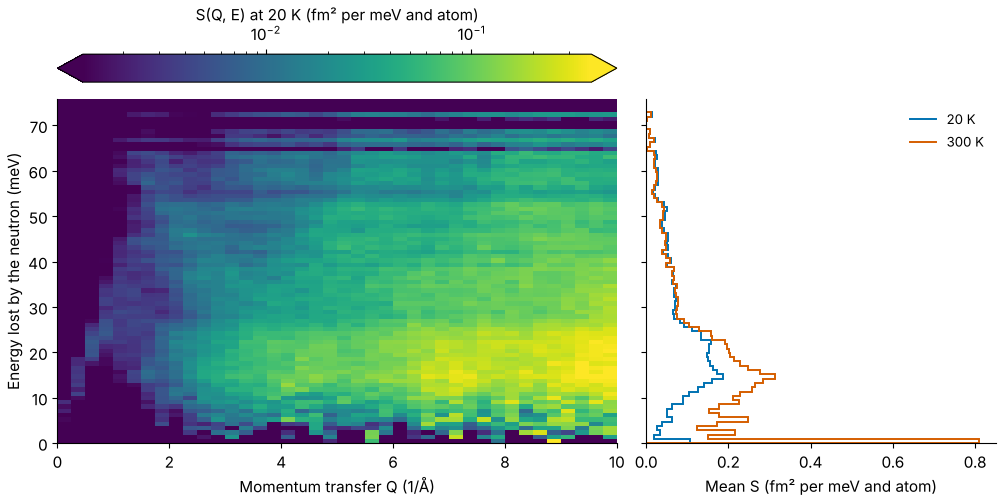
The coherent one-phonon scattering by a powder of ordering F1-420 at 20 K (left, on a logarithmic scale), and its mean over Q from 2 to 10 1/Å at two temperatures (right). The speckle comes from sampling 100 vectors in each shell of Q.

These are the peaks of the mean spectrum at 20 K. A peak is a bin, 0.95 meV wide, that stands over three combined standard errors above the dip between it and any higher one. The search starts after the first bin that lies wholly above 0.1 THz, and at most the ten highest are listed.

| Energy (meV) | THz | S (fm² per meV and atom) | Standard error of S over ten batches of directions |
| --- | --- | --- | --- |
| 14.7 | 3.55 | 0.1866 | ±0.0056 |
| 40.2 | 9.73 | 0.0605 | ±0.0018 |
| 45.9 | 11.11 | 0.0531 | ±0.0014 |
| 51.6 | 12.48 | 0.0496 | ±0.0009 |
| 59.2 | 14.31 | 0.0297 | ±0.0005 |
| 63.0 | 15.23 | 0.0268 | ±0.0007 |
| 66.8 | 16.14 | 0.0207 | ±0.0006 |
| 72.4 | 17.52 | 0.0138 | ±0.0005 |

## Ordering F1-718

The phonons are the learned potential's, from a supercell of 3600 atoms. In each of 40 shells of Q, 0.25 1/Å thick, 100 vectors were drawn at random. The table gives S(Q, E) in thousandths of fm² per meV and atom, averaged over ranges of Q in 1/Å. Empty rows are skipped. Below the optical modes the scattering comes from few of the vectors, and is the least sure. Warming fills the low modes, but its thermal factor also weakens every one-phonon line, so the warm spectrum can lie under the cold one at high energies.

| Energy (meV) | 20 K, Q 0 to 2 | 20 K, Q 2 to 4 | 20 K, Q 4 to 6 | 20 K, Q 6 to 8 | 20 K, Q 8 to 10 | 300 K, Q 2 to 10 |
| --- | --- | --- | --- | --- | --- | --- |
| 0.0 to 1.8 | 0.1 | 5.9 | 0.1 | 17.1 | 22.6 | 83.8 |
| 1.8 to 3.7 | 0.2 | 2.1 | 14.7 | 14.2 | 85.5 | 160.6 |
| 3.7 to 5.5 | 0.5 | 8.8 | 18.9 | 56.8 | 64.9 | 158.8 |
| 5.5 to 7.4 | 0.8 | 12.5 | 33.5 | 62.0 | 102.3 | 176.4 |
| 7.4 to 9.2 | 1.1 | 17.4 | 39.7 | 86.1 | 145.0 | 196.0 |
| 9.2 to 11.1 | 1.4 | 26.8 | 50.6 | 121.2 | 168.8 | 213.4 |
| 11.1 to 12.9 | 1.7 | 33.3 | 76.7 | 150.6 | 212.0 | 240.1 |
| 12.9 to 14.8 | 2.4 | 42.9 | 106.9 | 209.2 | 271.9 | 281.0 |
| 14.8 to 16.6 | 3.2 | 48.1 | 111.4 | 224.6 | 313.8 | 280.4 |
| 16.6 to 18.4 | 3.2 | 43.4 | 96.6 | 199.3 | 271.0 | 226.4 |
| 18.4 to 20.3 | 3.4 | 47.5 | 105.5 | 210.3 | 291.6 | 226.8 |
| 20.3 to 22.1 | 3.3 | 43.8 | 100.0 | 196.7 | 286.0 | 200.5 |
| 22.1 to 24.0 | 3.4 | 39.7 | 85.0 | 168.2 | 252.9 | 166.3 |
| 24.0 to 25.8 | 3.7 | 32.7 | 73.2 | 158.6 | 225.7 | 143.7 |
| 25.8 to 27.7 | 3.2 | 24.4 | 52.6 | 120.4 | 160.5 | 101.4 |
| 27.7 to 29.5 | 2.7 | 20.6 | 48.6 | 99.4 | 146.0 | 87.6 |
| 29.5 to 31.4 | 2.2 | 16.9 | 42.6 | 85.4 | 130.2 | 75.2 |
| 31.4 to 33.2 | 2.1 | 16.6 | 40.1 | 78.7 | 123.4 | 68.8 |
| 33.2 to 35.0 | 2.1 | 18.5 | 43.9 | 91.6 | 122.7 | 71.8 |
| 35.0 to 36.9 | 2.4 | 19.9 | 47.8 | 94.3 | 127.6 | 73.0 |
| 36.9 to 38.7 | 2.0 | 15.4 | 36.8 | 72.3 | 108.1 | 56.9 |
| 38.7 to 40.6 | 2.4 | 14.3 | 41.2 | 74.0 | 110.4 | 57.2 |
| 40.6 to 42.4 | 2.2 | 10.3 | 36.8 | 50.7 | 88.6 | 43.3 |
| 42.4 to 44.3 | 2.9 | 14.0 | 46.6 | 71.2 | 107.5 | 54.8 |
| 44.3 to 46.1 | 2.0 | 11.8 | 33.5 | 58.6 | 87.1 | 43.6 |
| 46.1 to 48.0 | 1.0 | 6.2 | 19.2 | 28.4 | 45.4 | 22.8 |
| 48.0 to 49.8 | 1.3 | 9.8 | 33.0 | 45.7 | 72.9 | 36.9 |
| 49.8 to 51.6 | 2.5 | 13.3 | 41.8 | 61.9 | 99.4 | 48.1 |
| 51.6 to 53.5 | 2.2 | 10.7 | 30.9 | 46.8 | 79.0 | 36.7 |
| 53.5 to 55.3 | 1.4 | 5.7 | 16.1 | 27.0 | 40.9 | 20.1 |
| 55.3 to 57.2 | 1.8 | 5.9 | 17.0 | 27.8 | 43.5 | 20.8 |
| 57.2 to 59.0 | 2.2 | 6.9 | 20.8 | 31.6 | 51.7 | 23.8 |
| 59.0 to 60.9 | 2.2 | 7.7 | 21.1 | 35.9 | 57.3 | 26.0 |
| 60.9 to 62.7 | 1.6 | 5.9 | 16.1 | 24.6 | 46.7 | 19.8 |
| 62.7 to 64.6 | 1.5 | 4.5 | 15.1 | 21.8 | 38.9 | 16.9 |
| 64.6 to 66.4 | 0.9 | 2.6 | 8.1 | 11.0 | 21.8 | 9.5 |
| 66.4 to 68.2 | 0.3 | 1.3 | 3.8 | 5.2 | 11.0 | 4.6 |
| 68.2 to 70.1 | 0.5 | 1.6 | 4.8 | 8.0 | 12.3 | 5.9 |
| 70.1 to 71.9 | 0.6 | 2.0 | 6.2 | 8.9 | 16.3 | 7.3 |

These are the peaks of the mean spectrum at 20 K. A peak is a bin, 0.92 meV wide, that stands over three combined standard errors above the dip between it and any higher one. The search starts after the first bin that lies wholly above 0.1 THz, and at most the ten highest are listed.

| Energy (meV) | THz | S (fm² per meV and atom) | Standard error of S over ten batches of directions |
| --- | --- | --- | --- |
| 15.2 | 3.68 | 0.1846 | ±0.0060 |
| 19.8 | 4.79 | 0.1652 | ±0.0022 |
| 30.9 | 7.47 | 0.0734 | ±0.0019 |
| 35.5 | 8.58 | 0.0728 | ±0.0015 |
| 43.8 | 10.59 | 0.0609 | ±0.0012 |
| 50.3 | 12.15 | 0.0555 | ±0.0007 |
| 55.8 | 13.49 | 0.0265 | ±0.0007 |
| 60.4 | 14.60 | 0.0333 | ±0.0008 |
| 63.2 | 15.27 | 0.0268 | ±0.0008 |
| 70.5 | 17.06 | 0.0167 | ±0.0004 |

## Limits

The bars cover the sampling alone. Incoherent scattering, absorption, scattering by several phonons and the modes' widths are left out, as is which Q and E an instrument can reach. For these phonons DFT's structure of ordering F1-718 was relaxed afresh in the learned potential, which changed it by 0.2% in volume and up to 0.31 Å in an atom's place. The phonons are those of the result, which can differ from the search's structure too. No separate long-range electric term is added to the phonons, so the splitting of longitudinal from transverse optical modes is missing at Γ and rough near it. The potential has no spins, and magnetic scattering is left out.
